# Infrared spectrum and reflectivity: SrLi2ThO4, polymorph F1

The nominal charges in SrLi2ThO4 are Sr +2, Li +1, Th +4 and O -2.

The state of this polymorph that was run is F1-1.

## The lines

A vibration absorbs infrared light if it moves charge. Its dipole p is the sum over the atoms of the Born charge times the mass-weighted eigenvector over the root of the mass. The modes are from r²SCAN+rVV10 and the Born charges from r²SCAN, both in our DFT code. A line's strength, averaged over directions, is 974.88 |p|² in km/mol of cells, with p in e/√amu. For the strongest, at 246 cm⁻¹ (Au), that is 974.88 × 1.71220 = 1669.2 km/mol, or 834.6 for each of the cell's 2 formula units.

| cm⁻¹ | µm | Symmetry | Strength (km/mol per formula unit) | Share of all (%) | Share along x, y, z (%) | Kinetic energy and motion |
| --- | --- | --- | --- | --- | --- | --- |
| 109.0 | 91.8 | Au | 6.15 | 0.1 | 1 58 41 | Sr 72%, Th 26% |
| 133.5 | 74.9 | Au | 25.7 | 0.4 | 1 72 27 | Sr 69%, Th 27% |
| 173.8 | 57.5 | Au | 95.0 | 1.7 | 8 21 71 | Sr 68%, Th 22% |
| 215.7 | 46.4 | Au | 453 | 7.9 | 4 96 0 | O 68%, Li 16% |
| 246.0 | 40.7 | Au | 835 | 14.6 | 99 1 0 | O 76% |
| 254.7 | 39.3 | Au | 592 | 10.4 | 34 58 9 | O 78% |
| 259.3 | 38.6 | Au | 758 | 13.2 | 20 46 35 | O 81% |
| 285.7 | 35.0 | Au | 283 | 4.9 | 8 80 11 | O 76%, Li 21% |
| 294.5 | 34.0 | Au | 103 | 1.8 | 2 6 92 | O 84% |
| 308.4 | 32.4 | Au | 279 | 4.9 | 19 2 79 | O 79%, Li 18% |
| 330.4 | 30.3 | Au | 91.2 | 1.6 | 21 79 0 | O 85% |
| 345.4 | 28.9 | Au | 342 | 6.0 | 8 8 84 | O 85% |
| 360.2 | 27.8 | Au | 292 | 5.1 | 0 83 17 | O 73%, Li 26% |
| 384.7 | 26.0 | Au | 120 | 2.1 | 12 86 2 | Li 72%, O 28%; stretches Li–O |
| 405.8 | 24.6 | Au | 136 | 2.4 | 17 43 41 | O 59%, Li 40%; stretches Li–O |
| 439.2 | 22.8 | Au | 220 | 3.8 | 94 2 4 | O 66%, Li 34%; stretches Li–O |
| 482.4 | 20.7 | Au | 273 | 4.8 | 42 3 55 | O 63%, Li 36% |
| 491.4 | 20.4 | Au | 420 | 7.3 | 40 0 59 | Li 80%, O 19%; stretches Li–O |
| 529.7 | 18.9 | Au | 297 | 5.2 | 33 3 64 | Li 90%; stretches Li–O |
| 543.4 | 18.4 | Au | 81.2 | 1.4 | 27 15 58 | Li 73%, O 25%; stretches Li–O |
| 581.6 | 17.2 | Au | 19.4 | 0.3 | 90 0 10 | O 88% |

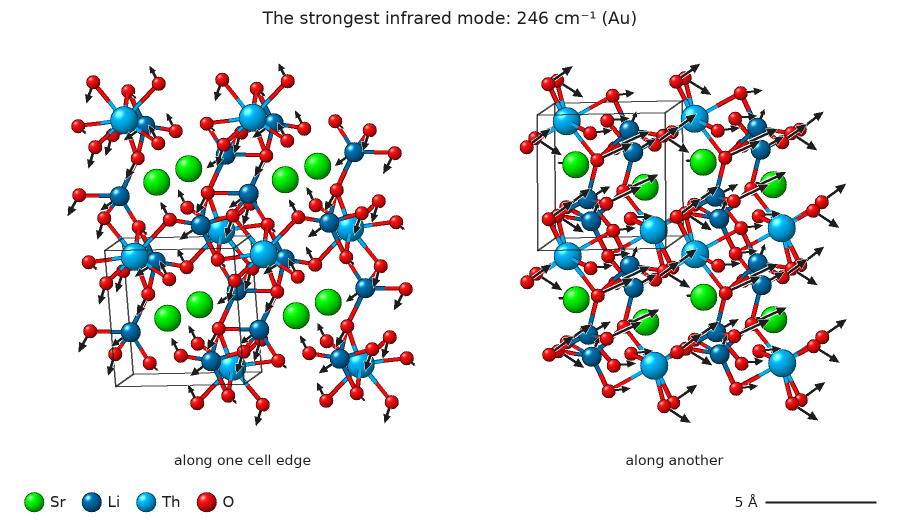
The strongest infrared mode of polymorph F1 of SrLi2ThO4, at 246 cm⁻¹ (Au). Its kinetic energy and motion: O 76%. The arrows give the atoms' displacements, much enlarged and seen along two edges of the cell. Those under 15% of the largest are left out.

## The spectrum

A line's oscillator tensor is S(αβ) = 4π(e²/4πε₀) p(α) p(β)/V, with e²/4πε₀ = 14.400 eV Å and V = 205.38 Å³, times 521.47² to put it in cm⁻². With ε∞, from the permittivity's run, in the last row:

| cm⁻¹ | S xx | yy | zz | yz | xz | xy |
| --- | --- | --- | --- | --- | --- | --- |
| 109.0 | 34 | 1751 | 1236 | -1471 | -204 | 242 |
| 133.5 | 98 | 9063 | 3455 | -5596 | 581 | -940 |
| 173.8 | 3855 | 9839 | 32986 | -18015 | -11276 | 6158 |
| 215.7 | 8974 | 213430 | 461 | 9924 | 2035 | 43765 |
| 246.0 | 404713 | 4907 | 596 | -1710 | -15529 | 44563 |
| 254.7 | 97634 | 168322 | 25229 | 65167 | 49631 | 128195 |
| 259.3 | 73425 | 169758 | 129288 | -148147 | 97432 | -111644 |
| 285.7 | 11441 | 111718 | 15835 | -42061 | -13460 | 35751 |
| 294.5 | 788 | 3194 | 46401 | 12174 | -6047 | -1587 |
| 308.4 | 26407 | 2429 | 108211 | 16213 | -53456 | -8009 |
| 330.4 | 9364 | 35392 | 51 | 1337 | 688 | 18204 |
| 345.4 | 13396 | 13486 | 140974 | 43602 | -43457 | -13441 |
| 360.2 | 42 | 118264 | 25020 | 54396 | 1031 | 2242 |
| 384.7 | 7121 | 50892 | 960 | 6990 | -2615 | -19037 |
| 405.8 | 11214 | 28587 | 27099 | 27833 | -17432 | -17905 |
| 439.2 | 101888 | 2057 | 4058 | -2889 | 20334 | -14476 |
| 482.4 | 56021 | 4295 | 73806 | -17804 | 64301 | -15511 |
| 491.4 | 83659 | 657 | 122337 | -8962 | -101166 | 7411 |
| 529.7 | 48872 | 4342 | 92888 | -20082 | 67377 | -14567 |
| 543.4 | 10682 | 5954 | 23276 | 11772 | -15768 | -7975 |
| 581.6 | 8587 | 17 | 937 | 127 | 2837 | 385 |
| ε∞ | 3.787 | 3.796 | 3.633 | -0.049 | 0.057 | 0.047 |

Each line is a damped oscillator, which adds S/(ω₀² − ω² − iγω) to ε∞. A harmonic calculation gives no γ, so for drawing and tabulating the curves it is set to 3 cm⁻¹ plus 2% of ω₀, which is a setting and not a result. The peaks' heights rest on that, and their areas don't. With the complex index N = √ε, the reflectivity at normal incidence is |(N − 1)/(N + 1)|² and the absorption coefficient is 4πω Im N, with ω in cm⁻¹. Where a line is strong enough for its longitudinal frequency to lie well above it compared with the damping, the real part of the permittivity along its polarisation is negative over much of the range between the two, so light of that polarisation is strongly reflected there (a reststrahlen band), with a peak reflectivity that depends on the assumed damping. The permittivity has off-diagonal entries, which mix the polarisations, so these curves from its diagonal are approximate.

| cm⁻¹ | ε xx (real, imaginary) | ε yy (real, imaginary) | ε zz (real, imaginary) | Reflectivity along x, y, z (%) | Mean absorption (cm⁻¹) |
| --- | --- | --- | --- | --- | --- |
| 8 | 15.50, 0.01 | 17.95, 0.02 | 12.03, 0.01 | 35.4 38.2 30.5 | 0.149 |
| 16 | 15.54, 0.02 | 18.00, 0.03 | 12.06, 0.02 | 35.4 38.3 30.6 | 0.599 |
| 24 | 15.59, 0.03 | 18.08, 0.05 | 12.10, 0.02 | 35.5 38.3 30.6 | 1.36 |
| 32 | 15.67, 0.05 | 18.20, 0.07 | 12.16, 0.03 | 35.6 38.5 30.7 | 2.46 |
| 40 | 15.78, 0.06 | 18.36, 0.08 | 12.24, 0.04 | 35.7 38.6 30.8 | 3.93 |
| 48 | 15.91, 0.07 | 18.57, 0.11 | 12.34, 0.05 | 35.9 38.8 31.0 | 5.83 |
| 56 | 16.06, 0.09 | 18.82, 0.13 | 12.47, 0.07 | 36.1 39.1 31.2 | 8.21 |
| 64 | 16.25, 0.10 | 19.13, 0.16 | 12.62, 0.08 | 36.3 39.4 31.4 | 11.2 |
| 72 | 16.47, 0.12 | 19.51, 0.19 | 12.81, 0.10 | 36.6 39.8 31.7 | 15.0 |
| 80 | 16.72, 0.14 | 19.98, 0.23 | 13.05, 0.12 | 36.8 40.2 32.1 | 20.0 |
| 88 | 17.02, 0.16 | 20.57, 0.30 | 13.36, 0.16 | 37.2 40.8 32.5 | 27.2 |
| 96 | 17.37, 0.19 | 21.40, 0.43 | 13.81, 0.24 | 37.6 41.5 33.2 | 40.2 |
| 104 | 17.77, 0.23 | 22.85, 1.06 | 14.66, 0.66 | 38.0 42.8 34.3 | 97.6 |
| 112 | 18.18, 0.27 | 21.07, 1.82 | 13.17, 1.17 | 38.4 41.4 32.4 | 183 |
| 120 | 18.73, 0.29 | 23.50, 1.05 | 14.49, 0.52 | 39.0 43.3 34.1 | 106 |
| 128 | 19.37, 0.36 | 27.11, 3.02 | 16.14, 1.27 | 39.7 46.1 36.3 | 262 |
| 136 | 19.98, 0.47 | 17.48, 7.36 | 12.78, 2.96 | 40.2 40.1 32.5 | 755 |
| 144 | 20.88, 0.48 | 21.78, 1.54 | 14.86, 0.83 | 41.1 41.9 34.6 | 196 |
| 152 | 21.95, 0.59 | 24.74, 1.21 | 16.79, 0.93 | 42.0 44.3 37.0 | 190 |
| 160 | 23.33, 0.80 | 27.68, 1.53 | 19.63, 1.81 | 43.2 46.4 40.0 | 289 |
| 168 | 25.38, 1.57 | 31.95, 3.37 | 26.14, 7.25 | 44.8 49.1 46.3 | 813 |
| 176 | 24.00, 3.28 | 27.28, 7.68 | 0.64, 20.39 | 43.9 47.1 53.5 | 3101 |
| 184 | 26.70, 1.51 | 33.06, 3.23 | 6.46, 3.06 | 45.7 49.6 21.9 | 782 |
| 192 | 29.84, 1.70 | 40.47, 4.22 | 10.64, 1.35 | 47.7 53.2 28.4 | 558 |
| 200 | 33.78, 2.33 | 52.15, 8.10 | 13.07, 1.01 | 50.0 57.6 32.2 | 753 |
| 208 | 39.51, 3.93 | 77.14, 26.24 | 15.09, 1.02 | 52.8 64.5 34.9 | 1670 |
| 216 | 43.88, 10.12 | 17.60, 136.39 | 16.98, 1.40 | 55.1 77.4 37.2 | 7846 |
| 224 | 53.60, 8.83 | -17.47, 24.96 | 19.33, 1.51 | 58.0 72.1 39.7 | 5318 |
| 232 | 76.05, 18.06 | 10.62, 11.39 | 22.74, 2.23 | 63.7 39.2 42.8 | 2756 |
| 240 | 123.72, 68.61 | 32.31, 13.55 | 28.20, 4.15 | 72.2 51.3 47.0 | 4560 |
| 248 | -42.99, 181.48 | 60.76, 35.78 | 38.50, 11.35 | 83.4 63.1 53.3 | 14362 |
| 256 | -58.42, 92.42 | 18.32, 125.70 | 40.83, 49.56 | 83.2 76.5 63.6 | 21394 |
| 264 | -67.69, 32.10 | -60.94, 49.69 | -17.92, 29.02 | 90.5 86.1 72.1 | 24216 |
| 272 | -40.38, 11.05 | -26.61, 16.72 | -1.02, 8.44 | 92.3 82.5 42.1 | 15930 |
| 280 | -25.35, 7.33 | -2.76, 22.55 | 10.55, 7.77 | 90.0 57.9 34.4 | 11477 |
| 288 | -20.81, 7.46 | -34.41, 38.88 | 14.39, 14.26 | 87.0 79.9 43.7 | 15580 |
| 296 | -14.37, 4.42 | -27.09, 10.54 | 8.14, 22.83 | 86.6 87.6 51.6 | 14841 |
| 304 | -8.23, 6.96 | -16.72, 5.26 | 16.61, 24.74 | 67.8 87.2 52.3 | 12464 |
| 312 | -13.98, 7.46 | -10.59, 4.12 | -15.81, 26.38 | 79.4 81.7 70.6 | 15682 |
| 320 | -9.66, 3.04 | -4.37, 4.44 | -6.09, 7.83 | 84.0 57.9 59.6 | 11096 |
| 328 | -6.29, 4.07 | -0.09, 11.41 | 3.34, 5.99 | 69.1 44.6 27.0 | 8723 |
| 336 | -6.16, 3.14 | -5.65, 8.03 | 13.22, 10.86 | 73.2 57.9 39.9 | 9475 |
| 344 | -4.52, 4.82 | 0.40, 8.80 | 9.77, 39.91 | 57.6 39.1 61.3 | 12054 |
| 352 | -5.66, 2.32 | 5.59, 12.00 | -17.97, 17.59 | 76.3 39.8 74.7 | 13308 |
| 360 | -3.50, 1.24 | -4.92, 34.00 | -12.29, 11.78 | 75.7 64.3 70.8 | 15320 |
| 368 | -1.76, 1.04 | -17.71, 11.62 | -10.54, 4.59 | 60.3 78.8 80.1 | 14042 |
| 376 | -0.13, 1.29 | -9.02, 7.24 | -6.22, 2.42 | 20.2 69.5 77.9 | 10380 |
| 384 | 0.60, 2.56 | -8.91, 14.46 | -3.32, 1.99 | 17.6 63.5 64.5 | 10456 |
| 392 | 0.96, 1.68 | -13.25, 6.37 | -0.94, 1.97 | 9.9 80.4 33.8 | 9340 |
| 400 | 2.82, 2.23 | -8.58, 5.24 | 1.48, 3.77 | 12.4 73.1 20.6 | 8055 |
| 408 | 2.25, 3.32 | -11.51, 6.76 | -2.31, 5.98 | 17.2 76.4 44.3 | 11195 |
| 416 | 3.92, 2.23 | -10.34, 2.35 | -1.63, 2.14 | 14.6 88.2 43.4 | 9146 |
| 424 | 6.93, 3.28 | -8.19, 1.25 | 0.33, 1.33 | 23.2 91.0 12.5 | 7456 |
| 432 | 10.87, 8.63 | -6.68, 0.96 | 1.96, 1.35 | 35.8 90.8 6.8 | 7736 |
| 440 | -0.77, 19.94 | -5.85, 1.00 | 2.85, 1.81 | 54.4 88.8 10.7 | 11352 |
| 448 | -5.96, 6.85 | -5.10, 0.62 | 4.08, 1.47 | 60.3 91.5 13.1 | 10062 |
| 456 | -1.77, 3.29 | -4.31, 0.47 | 5.98, 1.75 | 40.9 91.8 18.8 | 7812 |
| 464 | 1.67, 2.94 | -3.62, 0.43 | 8.49, 2.71 | 15.9 90.6 25.4 | 6390 |
| 472 | 5.30, 4.65 | -2.97, 0.51 | 12.20, 5.61 | 23.6 86.4 33.7 | 6819 |
| 480 | 6.98, 11.91 | -2.57, 0.91 | 13.93, 15.74 | 39.3 73.8 45.0 | 10771 |
| 488 | -0.01, 16.15 | -2.72, 0.72 | 4.22, 22.55 | 50.2 79.6 52.9 | 15470 |
| 496 | -9.94, 10.93 | -2.34, 0.43 | -10.83, 15.58 | 67.1 84.8 66.4 | 18517 |
| 504 | -7.12, 4.18 | -1.88, 0.32 | -7.08, 5.99 | 72.0 85.4 66.1 | 14799 |
| 512 | -3.91, 2.73 | -1.45, 0.31 | -2.51, 4.16 | 63.0 81.2 46.0 | 11186 |
| 520 | -1.29, 3.45 | -1.02, 0.43 | 1.46, 5.91 | 36.3 66.8 29.2 | 8997 |
| 528 | -1.71, 7.40 | -0.83, 0.85 | -0.06, 13.63 | 42.9 44.0 47.5 | 12776 |
| 536 | -5.63, 4.83 | -0.93, 0.82 | -8.08, 8.95 | 63.3 47.7 64.5 | 15192 |
| 544 | -5.05, 3.09 | -1.10, 1.01 | -7.72, 5.91 | 67.9 47.5 68.6 | 14666 |
| 552 | -4.33, 1.52 | -1.16, 0.47 | -6.99, 2.69 | 77.2 67.9 78.9 | 13641 |
| 560 | -3.22, 0.91 | -0.83, 0.25 | -5.28, 1.40 | 79.3 74.8 82.9 | 11841 |
| 568 | -2.34, 0.77 | -0.56, 0.17 | -4.06, 0.90 | 74.9 75.0 84.1 | 10304 |
| 576 | -1.70, 1.04 | -0.34, 0.14 | -3.18, 0.69 | 59.2 71.3 83.3 | 9031 |
| 584 | -2.02, 1.23 | -0.15, 0.11 | -2.61, 0.58 | 60.5 61.8 82.4 | 8602 |
| 592 | -1.82, 0.60 | 0.02, 0.10 | -2.11, 0.42 | 74.0 38.1 83.4 | 7506 |
| 600 | -1.37, 0.36 | 0.17, 0.09 | -1.66, 0.33 | 77.7 16.5 82.9 | 6485 |
| 608 | -1.01, 0.26 | 0.31, 0.08 | -1.29, 0.27 | 77.6 8.0 81.5 | 5670 |
| 616 | -0.71, 0.21 | 0.44, 0.07 | -0.97, 0.23 | 75.3 4.1 79.2 | 4905 |
| 624 | -0.46, 0.18 | 0.56, 0.07 | -0.70, 0.20 | 70.9 2.1 75.9 | 4126 |
| 632 | -0.24, 0.15 | 0.67, 0.06 | -0.45, 0.17 | 62.5 1.0 70.7 | 3274 |
| 640 | -0.05, 0.13 | 0.78, 0.06 | -0.24, 0.15 | 44.7 0.4 61.8 | 2280 |
| 648 | 0.13, 0.12 | 0.88, 0.06 | -0.04, 0.14 | 20.2 0.1 43.6 | 1331 |
| 656 | 0.29, 0.11 | 0.97, 0.05 | 0.13, 0.12 | 9.1 0.0 19.9 | 779 |
| 664 | 0.43, 0.10 | 1.06, 0.05 | 0.29, 0.11 | 4.3 0.0 8.9 | 559 |
| 672 | 0.57, 0.09 | 1.14, 0.05 | 0.44, 0.10 | 2.1 0.1 4.3 | 447 |
| 680 | 0.69, 0.08 | 1.22, 0.04 | 0.57, 0.09 | 0.9 0.3 2.0 | 376 |
| 688 | 0.80, 0.08 | 1.30, 0.04 | 0.69, 0.09 | 0.3 0.4 0.9 | 326 |
| 696 | 0.91, 0.07 | 1.37, 0.04 | 0.81, 0.08 | 0.1 0.6 0.3 | 288 |
| 704 | 1.01, 0.07 | 1.44, 0.04 | 0.91, 0.07 | 0.0 0.8 0.1 | 258 |
| 712 | 1.10, 0.06 | 1.50, 0.04 | 1.01, 0.07 | 0.1 1.0 0.0 | 234 |
| 720 | 1.19, 0.06 | 1.56, 0.03 | 1.10, 0.06 | 0.2 1.2 0.1 | 214 |
| 728 | 1.27, 0.05 | 1.62, 0.03 | 1.19, 0.06 | 0.4 1.5 0.2 | 197 |
| 736 | 1.35, 0.05 | 1.68, 0.03 | 1.27, 0.06 | 0.6 1.7 0.4 | 182 |
| 744 | 1.42, 0.05 | 1.74, 0.03 | 1.35, 0.05 | 0.8 1.9 0.6 | 170 |
| 752 | 1.49, 0.05 | 1.79, 0.03 | 1.42, 0.05 | 1.0 2.1 0.8 | 159 |

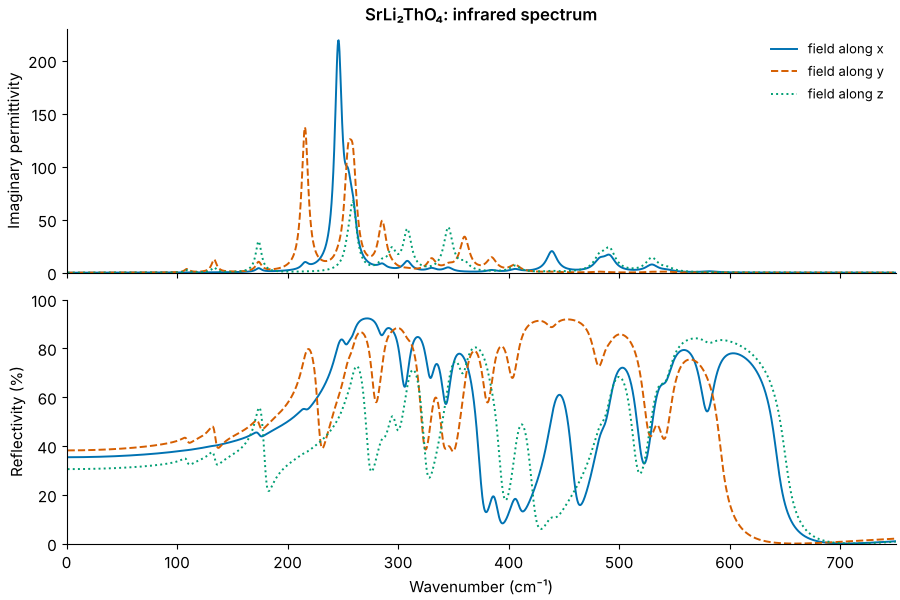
The imaginary permittivity (top) and the reflectivity at normal incidence (bottom) of polymorph F1 of SrLi2ThO4, for light polarised along each Cartesian axis. Each line has an assumed width of 3 cm⁻¹ plus 2% of its frequency.

Without damping, the widest bands of negative permittivity are 582–642 cm⁻¹ along x; 406–481 cm⁻¹ along y; 544–650 cm⁻¹ along z.

## Error bars

The whole strength is 5720 ± 59 km/mol per formula unit. Worked out again, it changes by 58.7 with the Born charges raised by the program's estimate of their error. With the field's response in HSE06 instead it is 5702 km/mol per formula unit, which the error bar leaves out.

The error bars are numerical, and rounded up. They leave out the functional's own error, which is usually the larger, and all effects of temperature.

## Limits

Widths are assumed. Overtones, combinations, free carriers and the shifts that a powder's grains cause are left out.
